# Thermoelectric transport: Cs8Na8LiGaCuAgCl20, polymorph F3

The bands are VASP's, in r²SCAN, with a Hubbard U where the polymorph has one.

The nominal charges in Cs8Na8LiGaCuAgCl20 are Cs +1, Na +1, Li +1, Ga +1, Cu +1, Ag +1 and Cl -1.

## Thermoelectric transport in Cs8Na8LiGaCuAgCl20 (F3)

The values are means over the orderings F3-1 (36%) and F3-21 (39%), by the shares that they stand for at 300 K. The other 25% of the polymorph is left out, and may differ. Each is treated as a perfect crystal, so the scattering by disorder among them is left out. The bands, and any rates of scattering, are those of the calculation of the carriers.

## Ordering F3-1

### From the bands alone

The Seebeck coefficient S is the mean entropy that a carrier takes with it, over its charge. It depends on how the time between collisions changes with energy, and not on its size, so with few carriers, all of one kind, the bands nearly settle it. Rigid bands are filled to each doping. Two simple models show how much it hangs on the scattering: one time for all carriers, and a rate in proportion to the density of states, as sound waves give. σ/τ is the conductivity for each second of that one time. A mean S is tr(σS)/tr σ, in which each direction counts by its conductivity, so off-diagonal terms can put it outside the three entries shown. The second model's rate can turn the sign of S, which is that model's doing and no prediction. Where heat excites about as many carriers as the doping gives, electrons and holes cancel in S, which then hangs on the gap and on the ratio of their times.

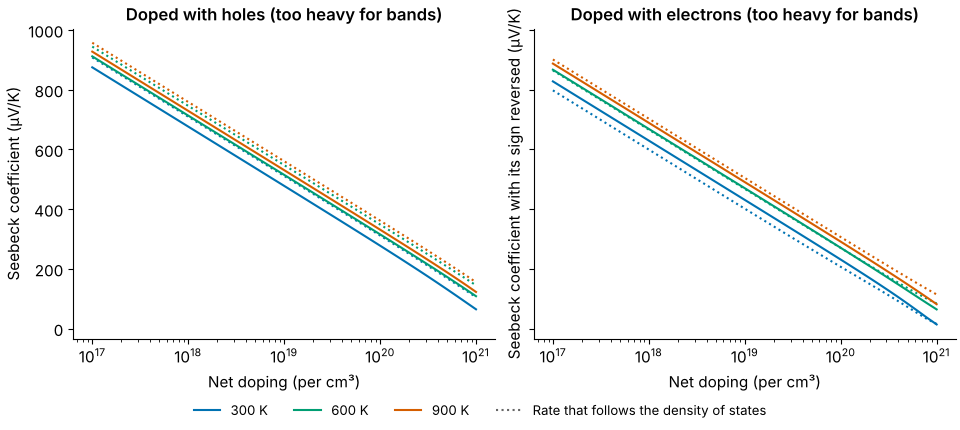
The Seebeck coefficient of ordering F3-1 of Cs8Na8LiGaCuAgCl20 (F3) from its bands alone, for grains side by side. Solid lines give every carrier the same time between collisions, and dotted ones a rate of scattering in proportion to the density of states. Where the carriers are too heavy for bands, the values are only formal.

With holes, which are too heavy for band transport, so that these are formal values, BoltzTraP2's sums give the following, with S in μV/K:

| T (K) | Net doping per cm³ | Fermi level into the band (eV) | S xx | S yy | S zz | Mean S | Mean S in the second model | σ/τ (S/(m s)) |
| --- | --- | --- | --- | --- | --- | --- | --- | --- |
| 300 | 10¹⁷ | −0.253 | +881 | +874 | +903 | +875 | +908 | 1.88×10¹² |
| 300 | 3×10¹⁷ | −0.225 | +786 | +779 | +808 | +780 | +814 | 5.64×10¹² |
| 300 | 10¹⁸ | −0.194 | +682 | +676 | +705 | +677 | +710 | 1.88×10¹³ |
| 300 | 3×10¹⁸ | −0.165 | +587 | +581 | +610 | +582 | +615 | 5.64×10¹³ |
| 300 | 10¹⁹ | −0.134 | +484 | +477 | +506 | +478 | +511 | 1.87×10¹⁴ |
| 300 | 3×10¹⁹ | −0.105 | +389 | +382 | +411 | +383 | +416 | 5.56×10¹⁴ |
| 300 | 10²⁰ | −0.073 | +284 | +277 | +307 | +278 | +312 | 1.79×10¹⁵ |
| 300 | 3×10²⁰ | −0.043 | +186 | +178 | +210 | +179 | +215 | 4.86×10¹⁵ |
| 300 | 10²¹ | −0.002 | +79 | +62 | +100 | +64 | +105 | 1.11×10¹⁶ |
| 600 | 10¹⁷ | −0.524 | +925 | +909 | +924 | +912 | +944 | 8.91×10¹¹ |
| 600 | 3×10¹⁷ | −0.467 | +831 | +814 | +829 | +817 | +850 | 2.67×10¹² |
| 600 | 10¹⁸ | −0.405 | +727 | +711 | +725 | +713 | +746 | 8.91×10¹² |
| 600 | 3×10¹⁸ | −0.348 | +632 | +616 | +631 | +619 | +651 | 2.67×10¹³ |
| 600 | 10¹⁹ | −0.286 | +528 | +512 | +527 | +515 | +548 | 8.88×10¹³ |
| 600 | 3×10¹⁹ | −0.228 | +434 | +417 | +432 | +420 | +453 | 2.65×10¹⁴ |
| 600 | 10²⁰ | −0.165 | +330 | +313 | +327 | +316 | +349 | 8.63×10¹⁴ |
| 600 | 3×10²⁰ | −0.105 | +234 | +216 | +230 | +219 | +253 | 2.43×10¹⁵ |
| 600 | 10²¹ | −0.031 | +127 | +104 | +115 | +108 | +145 | 6.45×10¹⁵ |
| 900 | 10¹⁷ | −0.801 | +945 | +924 | +934 | +928 | +957 | 5.88×10¹¹ |
| 900 | 3×10¹⁷ | −0.715 | +850 | +829 | +840 | +833 | +863 | 1.76×10¹² |
| 900 | 10¹⁸ | −0.622 | +747 | +725 | +736 | +729 | +759 | 5.88×10¹² |
| 900 | 3×10¹⁸ | −0.537 | +652 | +631 | +641 | +635 | +664 | 1.76×10¹³ |
| 900 | 10¹⁹ | −0.443 | +548 | +527 | +538 | +531 | +561 | 5.86×10¹³ |
| 900 | 3×10¹⁹ | −0.358 | +453 | +432 | +443 | +436 | +466 | 1.75×10¹⁴ |
| 900 | 10²⁰ | −0.263 | +349 | +327 | +338 | +331 | +361 | 5.73×10¹⁴ |
| 900 | 3×10²⁰ | −0.174 | +253 | +230 | +241 | +234 | +265 | 1.64×10¹⁵ |
| 900 | 10²¹ | −0.066 | +144 | +117 | +127 | +123 | +155 | 4.55×10¹⁵ |

With four different tenths of the k-points left out of the fit, the mean S at 300 K and 10¹⁹ holes per cm³ is +478.0, +478.0, +477.9 and +478.0.

With electrons, which are too heavy for band transport, so that these are formal values, BoltzTraP2's sums give the following, with S in μV/K:

| T (K) | Net doping per cm³ | Fermi level into the band (eV) | S xx | S yy | S zz | Mean S | Mean S in the second model | σ/τ (S/(m s)) |
| --- | --- | --- | --- | --- | --- | --- | --- | --- |
| 300 | 10¹⁷ | −0.201 | −826 | −823 | −843 | −828 | −798 | 5.51×10¹⁴ |
| 300 | 3×10¹⁷ | −0.172 | −731 | −729 | −748 | −733 | −703 | 1.65×10¹⁵ |
| 300 | 10¹⁸ | −0.141 | −627 | −625 | −645 | −630 | −600 | 5.51×10¹⁵ |
| 300 | 3×10¹⁸ | −0.113 | −533 | −530 | −550 | −535 | −505 | 1.65×10¹⁶ |
| 300 | 10¹⁹ | −0.081 | −429 | −426 | −446 | −431 | −402 | 5.48×10¹⁶ |
| 300 | 3×10¹⁹ | −0.052 | −335 | −331 | −350 | −336 | −308 | 1.63×10¹⁷ |
| 300 | 10²⁰ | −0.019 | −232 | −226 | −244 | −231 | −207 | 5.21×10¹⁷ |
| 300 | 3×10²⁰ | +0.017 | −141 | −125 | −141 | −132 | −116 | 1.38×10¹⁸ |
| 300 | 10²¹ | +0.075 | −69 | +5 | −4 | −14 | −15 | 2.61×10¹⁸ |
| 600 | 10¹⁷ | −0.451 | −900 | −856 | −861 | −867 | −865 | 3.15×10¹⁴ |
| 600 | 3×10¹⁷ | −0.394 | −805 | −761 | −766 | −772 | −770 | 9.44×10¹⁴ |
| 600 | 10¹⁸ | −0.332 | −701 | −657 | −663 | −669 | −666 | 3.15×10¹⁵ |
| 600 | 3×10¹⁸ | −0.275 | −607 | −562 | −568 | −574 | −572 | 9.43×10¹⁵ |
| 600 | 10¹⁹ | −0.213 | −503 | −459 | −464 | −470 | −468 | 3.13×10¹⁶ |
| 600 | 3×10¹⁹ | −0.155 | −409 | −363 | −369 | −375 | −373 | 9.31×10¹⁶ |
| 600 | 10²⁰ | −0.091 | −306 | −258 | −263 | −270 | −270 | 3.00×10¹⁷ |
| 600 | 3×10²⁰ | −0.027 | −214 | −159 | −162 | −173 | −177 | 8.16×10¹⁷ |
| 600 | 10²¹ | +0.061 | −119 | −41 | −35 | −64 | −84 | 1.89×10¹⁸ |
| 900 | 10¹⁷ | −0.712 | −923 | −874 | −873 | −888 | −901 | 2.19×10¹⁴ |
| 900 | 3×10¹⁷ | −0.627 | −828 | −780 | −779 | −793 | −807 | 6.57×10¹⁴ |
| 900 | 10¹⁸ | −0.533 | −725 | −676 | −675 | −689 | −703 | 2.19×10¹⁵ |
| 900 | 3×10¹⁸ | −0.448 | −630 | −581 | −580 | −594 | −608 | 6.56×10¹⁵ |
| 900 | 10¹⁹ | −0.354 | −526 | −477 | −476 | −491 | −505 | 2.18×10¹⁶ |
| 900 | 3×10¹⁹ | −0.268 | −431 | −382 | −381 | −396 | −410 | 6.49×10¹⁶ |
| 900 | 10²⁰ | −0.173 | −327 | −277 | −276 | −291 | −307 | 2.11×10¹⁷ |
| 900 | 3×10²⁰ | −0.080 | −232 | −179 | −176 | −194 | −213 | 5.85×10¹⁷ |
| 900 | 10²¹ | +0.042 | −122 | −62 | −53 | −82 | −114 | 1.47×10¹⁸ |

With four different tenths of the k-points left out of the fit, the mean S at 300 K and 10¹⁹ electrons per cm³ is −430.4, −429.6, −431.6 and −430.9.

## Ordering F3-21

### From the bands alone

The Seebeck coefficient S is the mean entropy that a carrier takes with it, over its charge. It depends on how the time between collisions changes with energy, and not on its size, so with few carriers, all of one kind, the bands nearly settle it. Rigid bands are filled to each doping. Two simple models show how much it hangs on the scattering: one time for all carriers, and a rate in proportion to the density of states, as sound waves give. σ/τ is the conductivity for each second of that one time. A mean S is tr(σS)/tr σ, in which each direction counts by its conductivity, so off-diagonal terms can put it outside the three entries shown. The second model's rate can turn the sign of S, which is that model's doing and no prediction. Where heat excites about as many carriers as the doping gives, electrons and holes cancel in S, which then hangs on the gap and on the ratio of their times.

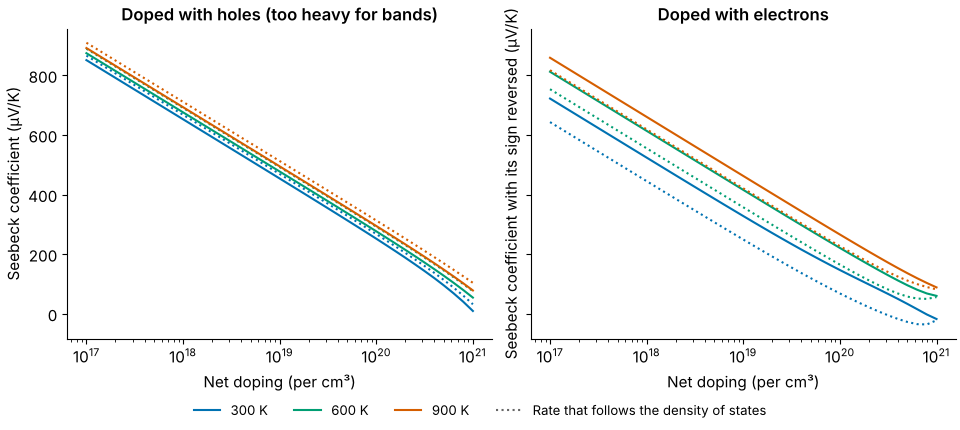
The Seebeck coefficient of ordering F3-21 of Cs8Na8LiGaCuAgCl20 (F3) from its bands alone, for grains side by side. Solid lines give every carrier the same time between collisions, and dotted ones a rate of scattering in proportion to the density of states. Where the carriers are too heavy for bands, the values are only formal.

With holes, which are too heavy for band transport, so that these are formal values, BoltzTraP2's sums give the following, with S in μV/K:

| T (K) | Net doping per cm³ | Fermi level into the band (eV) | S xx | S yy | S zz | Mean S | Mean S in the second model | σ/τ (S/(m s)) |
| --- | --- | --- | --- | --- | --- | --- | --- | --- |
| 300 | 10¹⁷ | −0.250 | +851 | +914 | +894 | +851 | +866 | 4.59×10¹² |
| 300 | 3×10¹⁷ | −0.222 | +756 | +819 | +799 | +756 | +772 | 1.38×10¹³ |
| 300 | 10¹⁸ | −0.191 | +652 | +715 | +696 | +653 | +668 | 4.58×10¹³ |
| 300 | 3×10¹⁸ | −0.162 | +558 | +621 | +601 | +558 | +573 | 1.37×10¹⁴ |
| 300 | 10¹⁹ | −0.131 | +453 | +517 | +497 | +454 | +469 | 4.56×10¹⁴ |
| 300 | 3×10¹⁹ | −0.102 | +358 | +422 | +402 | +358 | +374 | 1.35×10¹⁵ |
| 300 | 10²⁰ | −0.070 | +251 | +318 | +298 | +252 | +267 | 4.33×10¹⁵ |
| 300 | 3×10²⁰ | −0.039 | +148 | +225 | +203 | +148 | +165 | 1.15×10¹⁶ |
| 300 | 10²¹ | +0.003 | +8 | +135 | +102 | +9 | +32 | 2.21×10¹⁶ |
| 600 | 10¹⁷ | −0.517 | +873 | +981 | +935 | +874 | +889 | 1.85×10¹² |
| 600 | 3×10¹⁷ | −0.461 | +779 | +887 | +841 | +780 | +795 | 5.55×10¹² |
| 600 | 10¹⁸ | −0.398 | +675 | +783 | +737 | +676 | +691 | 1.85×10¹³ |
| 600 | 3×10¹⁸ | −0.341 | +580 | +688 | +642 | +581 | +596 | 5.54×10¹³ |
| 600 | 10¹⁹ | −0.279 | +476 | +584 | +539 | +477 | +492 | 1.84×10¹⁴ |
| 600 | 3×10¹⁹ | −0.222 | +381 | +490 | +444 | +382 | +397 | 5.47×10¹⁴ |
| 600 | 10²⁰ | −0.159 | +276 | +386 | +340 | +277 | +292 | 1.76×10¹⁵ |
| 600 | 3×10²⁰ | −0.098 | +176 | +292 | +244 | +177 | +193 | 4.78×10¹⁵ |
| 600 | 10²¹ | −0.022 | +52 | +188 | +136 | +54 | +76 | 1.08×10¹⁶ |
| 900 | 10¹⁷ | −0.792 | +890 | +987 | +947 | +892 | +909 | 1.06×10¹² |
| 900 | 3×10¹⁷ | −0.707 | +796 | +892 | +852 | +797 | +815 | 3.18×10¹² |
| 900 | 10¹⁸ | −0.613 | +692 | +788 | +748 | +693 | +711 | 1.06×10¹³ |
| 900 | 3×10¹⁸ | −0.528 | +597 | +694 | +654 | +598 | +616 | 3.18×10¹³ |
| 900 | 10¹⁹ | −0.435 | +493 | +590 | +550 | +495 | +512 | 1.06×10¹⁴ |
| 900 | 3×10¹⁹ | −0.349 | +398 | +495 | +455 | +399 | +418 | 3.14×10¹⁴ |
| 900 | 10²⁰ | −0.254 | +293 | +391 | +351 | +294 | +313 | 1.02×10¹⁵ |
| 900 | 3×10²⁰ | −0.165 | +194 | +294 | +254 | +196 | +216 | 2.81×10¹⁵ |
| 900 | 10²¹ | −0.056 | +76 | +183 | +142 | +78 | +104 | 6.84×10¹⁵ |

With four different tenths of the k-points left out of the fit, the mean S at 300 K and 10¹⁹ holes per cm³ is +453.8, +453.8, +453.8 and +453.8.

With electrons, BoltzTraP2's sums give the following, with S in μV/K:

| T (K) | Net doping per cm³ | Fermi level into the band (eV) | S xx | S yy | S zz | Mean S | Mean S in the second model | σ/τ (S/(m s)) |
| --- | --- | --- | --- | --- | --- | --- | --- | --- |
| 300 | 10¹⁷ | −0.159 | −728 | −694 | −733 | −722 | −643 | 1.45×10¹⁵ |
| 300 | 3×10¹⁷ | −0.131 | −633 | −599 | −639 | −627 | −548 | 4.36×10¹⁵ |
| 300 | 10¹⁸ | −0.100 | −529 | −496 | −535 | −524 | −445 | 1.45×10¹⁶ |
| 300 | 3×10¹⁸ | −0.071 | −435 | −402 | −441 | −430 | −351 | 4.32×10¹⁶ |
| 300 | 10¹⁹ | −0.039 | −333 | −300 | −339 | −328 | −249 | 1.41×10¹⁷ |
| 300 | 3×10¹⁹ | −0.008 | −244 | −212 | −248 | −238 | −159 | 3.98×10¹⁷ |
| 300 | 10²⁰ | +0.029 | −153 | −128 | −154 | −147 | −68 | 1.11×10¹⁸ |
| 300 | 3×10²⁰ | +0.071 | −77 | −83 | −68 | −70 | +3 | 2.25×10¹⁸ |
| 300 | 10²¹ | +0.137 | +28 | −92 | +48 | +18 | +22 | 2.71×10¹⁸ |
| 600 | 10¹⁷ | −0.396 | −807 | −868 | −805 | −812 | −753 | 6.44×10¹⁴ |
| 600 | 3×10¹⁷ | −0.339 | −712 | −773 | −711 | −717 | −659 | 1.93×10¹⁵ |
| 600 | 10¹⁸ | −0.277 | −608 | −669 | −607 | −614 | −555 | 6.43×10¹⁵ |
| 600 | 3×10¹⁸ | −0.220 | −514 | −575 | −512 | −519 | −460 | 1.92×10¹⁶ |
| 600 | 10¹⁹ | −0.157 | −410 | −473 | −408 | −416 | −357 | 6.35×10¹⁶ |
| 600 | 3×10¹⁹ | −0.099 | −316 | −382 | −314 | −322 | −264 | 1.86×10¹⁷ |
| 600 | 10²⁰ | −0.033 | −213 | −290 | −211 | −221 | −165 | 5.67×10¹⁷ |
| 600 | 3×10²⁰ | +0.033 | −119 | −224 | −115 | −133 | −84 | 1.37×10¹⁸ |
| 600 | 10²¹ | +0.133 | −9 | −172 | −12 | −60 | −56 | 2.56×10¹⁸ |
| 900 | 10¹⁷ | −0.648 | −838 | −942 | −838 | −859 | −817 | 4.20×10¹⁴ |
| 900 | 3×10¹⁷ | −0.563 | −743 | −847 | −743 | −764 | −722 | 1.26×10¹⁵ |
| 900 | 10¹⁸ | −0.470 | −639 | −743 | −639 | −661 | −619 | 4.20×10¹⁵ |
| 900 | 3×10¹⁸ | −0.384 | −545 | −649 | −545 | −566 | −524 | 1.26×10¹⁶ |
| 900 | 10¹⁹ | −0.291 | −441 | −546 | −441 | −462 | −421 | 4.17×10¹⁶ |
| 900 | 3×10¹⁹ | −0.205 | −346 | −452 | −346 | −368 | −327 | 1.23×10¹⁷ |
| 900 | 10²⁰ | −0.108 | −242 | −352 | −242 | −266 | −227 | 3.91×10¹⁷ |
| 900 | 3×10²⁰ | −0.012 | −145 | −265 | −146 | −175 | −143 | 1.03×10¹⁸ |
| 900 | 10²¹ | +0.121 | −32 | −164 | −40 | −88 | −82 | 2.43×10¹⁸ |

With four different tenths of the k-points left out of the fit, the mean S at 300 K and 10¹⁹ electrons per cm³ is −327.3, −327.4, −325.9 and −328.2.

### Limits

The error bar on a Seebeck coefficient from the bands alone is its largest change when a tenth of the k-points is left out of the fit. That covers the sampling alone, and not the functional or the model. No power factor of F3-1 is given for holes. The holes' conductivity mass is over 3 electron masses, so they would go only about an atomic spacing between collisions, and band transport doesn't describe them. No power factor of F3-1 is given for electrons. The electrons' conductivity mass is over 3 electron masses, so they would go only about an atomic spacing between collisions, and band transport doesn't describe them. The holes are so heavy that they may hop, and the Seebeck coefficient of a band then doesn't apply. The electrons are so heavy that they may hop, and the Seebeck coefficient of a band then doesn't apply. The bands are taken as rigid, and as they are at 0 K. Whether the crystal can be doped so far, or survives these temperatures, isn't decided here.
